# The vibrations of Ta3Al5Te12N2

The nominal charges in Ta3Al5Te12N2 are Ta +5, Al +3, Te -2 and N -3. These are the harmonic vibrations of its low states, in a learned interatomic potential.

## S1, at 0.0 meV/atom

Harmonic phonons, in a supercell of 88 atoms: the mean frequency is 5.93 THz and the highest 28.26 THz.
At the few wave vectors tested for instability, no mode lies below 0.3i THz.
The zero-point energy is 36.8 meV/atom. The vibrational free energy is -24.9 meV/atom at 300 K and -343.6 at 900 K, with entropies of 4.33 and 7.47 k per atom.

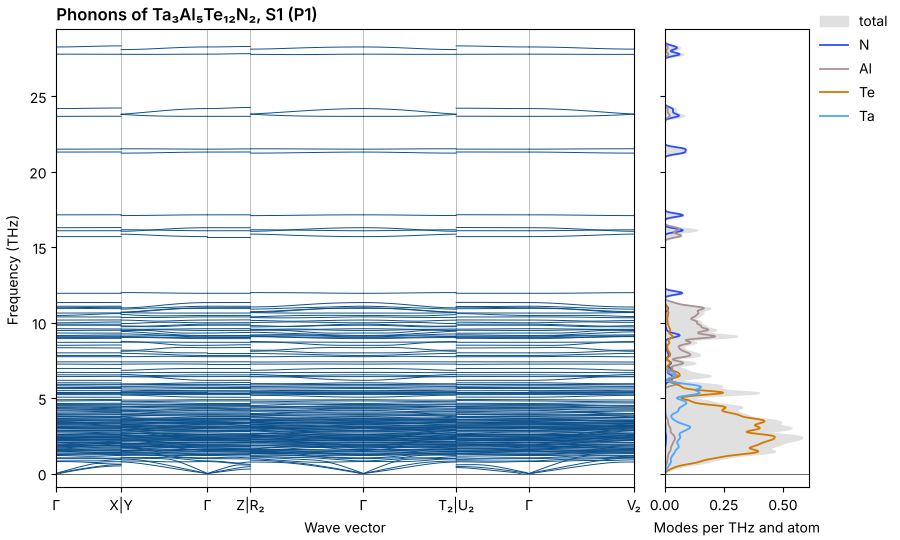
The phonon dispersion of S1, the lowest state, and its density of states by element, from finite displacements in a supercell of 352 atoms in the learned potential, with no splitting of longitudinal and transverse optical modes at Γ. No branch is imaginary by more than 0.1i THz. The top tenth of the frequency range, which ends near 28.3 THz, is 80% N and 20% Al by kinetic energy, and the lowest 15% of the modes are 82% Te.

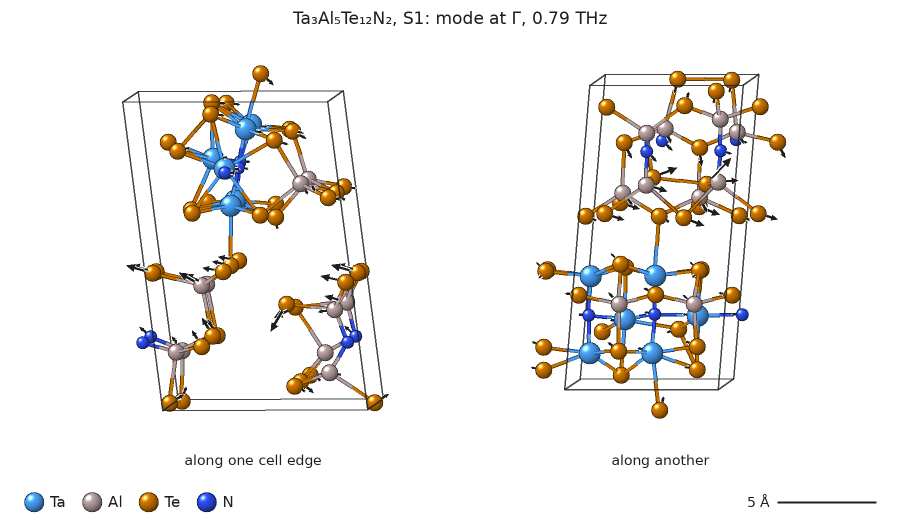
The lowest optical mode at Γ, in S1: 0.79 THz (26 cm⁻¹). By kinetic energy it is 84% Te. The arrows give the atoms' displacements, much enlarged and seen along two edges of the cell. Those under 15% of the largest are left out.

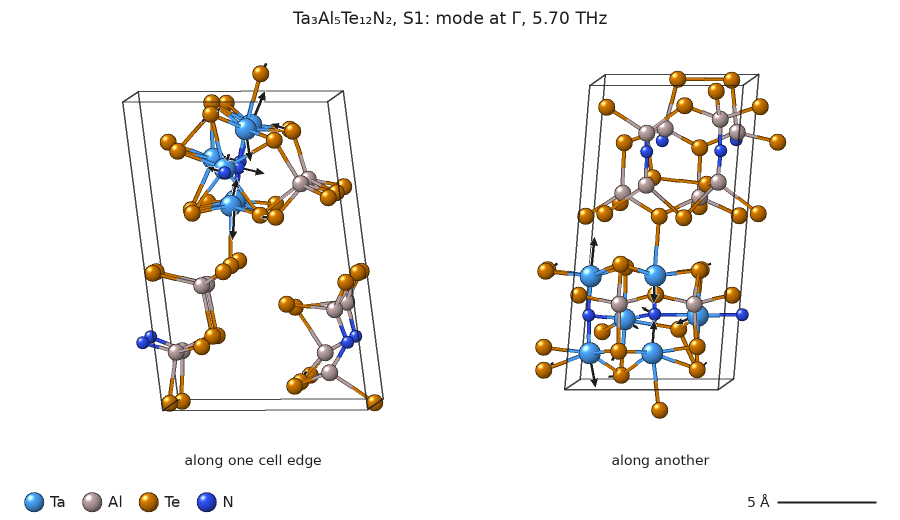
The mode at Γ in which Ta carries most of the motion, in S1: 5.70 THz (190 cm⁻¹). By kinetic energy it is 88% Ta and 11% Te. The arrows give the atoms' displacements, much enlarged and seen along two edges of the cell. Those under 15% of the largest are left out.

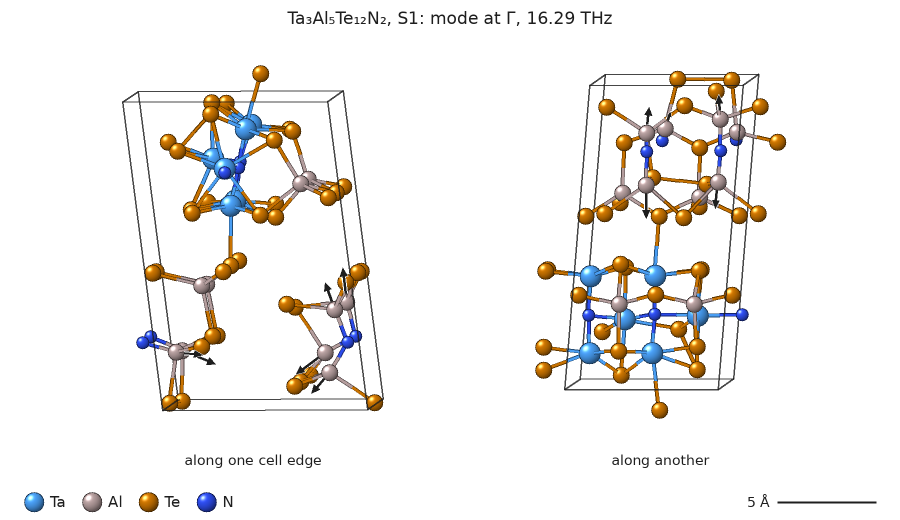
The mode at Γ in which Al carries most of the motion, in S1: 16.29 THz (543 cm⁻¹). By kinetic energy it is 99% Al. The arrows give the atoms' displacements, much enlarged and seen along two edges of the cell. Those under 15% of the largest are left out.

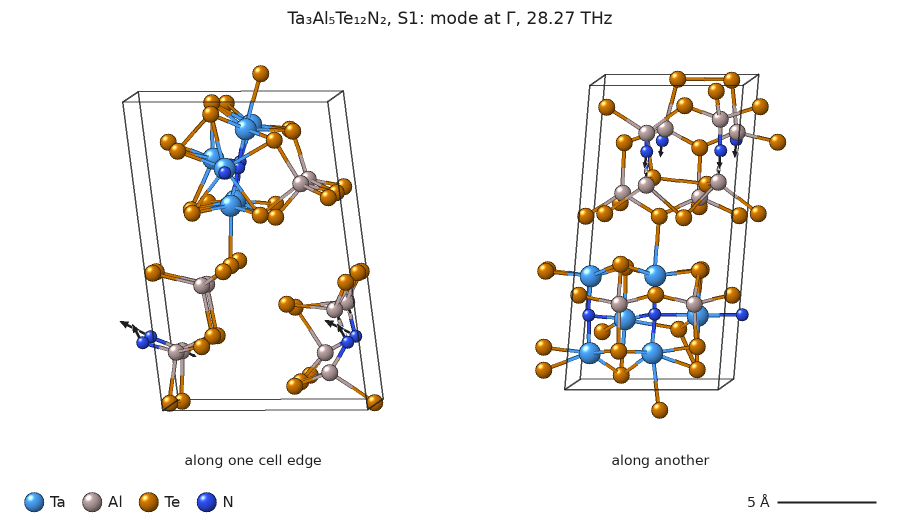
The highest mode at Γ, in S1: 28.27 THz (943 cm⁻¹). By kinetic energy it is 79% N and 21% Al. The arrows give the atoms' displacements, much enlarged and seen along two edges of the cell. Those under 15% of the largest are left out.

## S2, at +0.4 meV/atom

Harmonic phonons, in a supercell of 88 atoms: the mean frequency is 5.93 THz and the highest 28.20 THz.
At the few wave vectors tested for instability, no mode lies below 0.3i THz.
The zero-point energy is 36.8 meV/atom. The vibrational free energy is -25.1 meV/atom at 300 K and -344.2 at 900 K, with entropies of 4.34 and 7.48 k per atom.

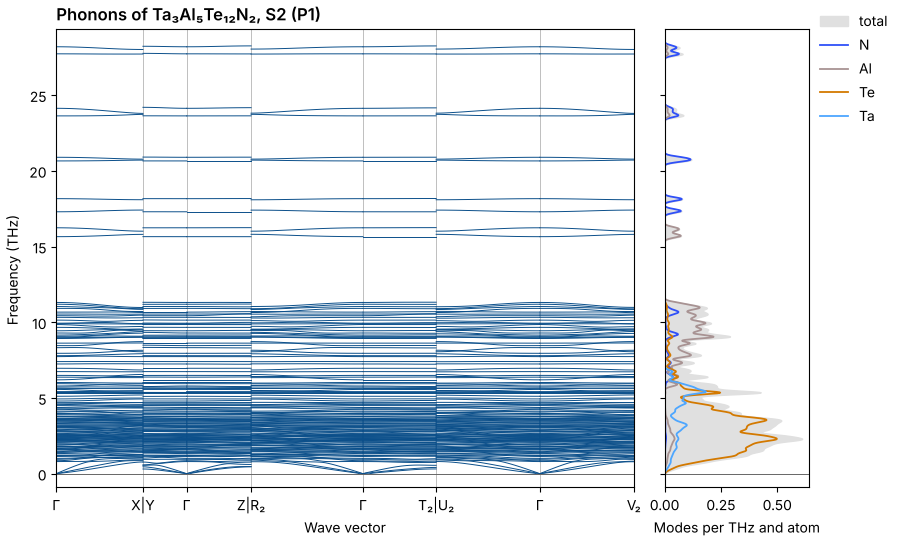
The phonon dispersion of S2, at +0.4 meV/atom, and its density of states by element, from finite displacements in a supercell of 352 atoms in the learned potential, with no splitting of longitudinal and transverse optical modes at Γ. No branch is imaginary by more than 0.1i THz. The top tenth of the frequency range, which ends near 28.3 THz, is 80% N and 20% Al by kinetic energy, and the lowest 15% of the modes are 82% Te.

## S3, at +2.9 meV/atom

Harmonic phonons, in a supercell of 88 atoms: the mean frequency is 5.93 THz and the highest 27.96 THz.
At the few wave vectors tested for instability, no mode lies below 0.3i THz.
The zero-point energy is 36.8 meV/atom. The vibrational free energy is -25.3 meV/atom at 300 K and -344.6 at 900 K, with entropies of 4.34 and 7.49 k per atom.

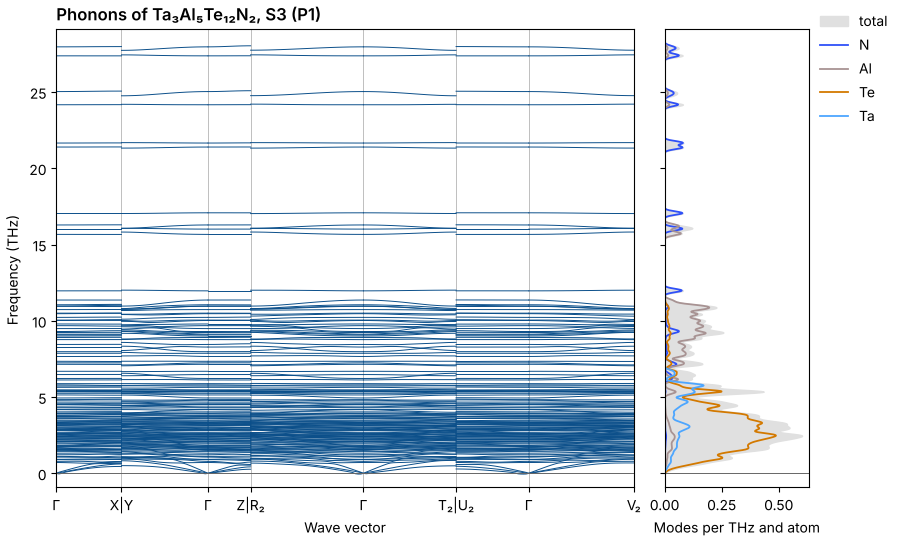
The phonon dispersion of S3, at +2.9 meV/atom, and its density of states by element, from finite displacements in a supercell of 352 atoms in the learned potential, with no splitting of longitudinal and transverse optical modes at Γ. No branch is imaginary by more than 0.1i THz. The top tenth of the frequency range, which ends near 28.0 THz, is 79% N and 21% Al by kinetic energy, and the lowest 15% of the modes are 82% Te.
